# Carrier masses and polarons: Cr2SnCl10, polymorph S2

The bands are VASP's, in r²SCAN, with a Hubbard U where the polymorph has one.

The nominal charges in Cr2SnCl10 are Cr +3, Sn +4 and Cl -1.

## Carrier masses and polarons of Cr2SnCl10 (S2)

The values are those of state S2, which stands for the polymorph.

### The bands

The cell, in Å, is the one relaxed in r²SCAN+rVV10, with 52 atoms. Tensors below are in its Cartesian frame, directions in square brackets are the nearest short multiples of its vectors, within 8°, and k-points are fractions of its reciprocal vectors.

```
    0.0000    10.2538     0.0000
   -2.8385     0.0000    11.5573
   12.1616    -5.1269    -0.0093
```

The density was found in r²SCAN+U without spin–orbit coupling, in VASP, with plane waves to 500 eV on a 3×3×3 mesh. rVV10, which serves the forces, is left out. U − J is 2.3 eV on Cr d, as fixed by matching HSE06's moment in this compound. The moments were started parallel, as in the lowest of the calculated orders, and the cell ended with 24.0 μB. That state is kept at every temperature. That parts the two spins' edges by 286 meV for holes and 374 meV for electrons. Once heat disorders the moments both spins would count alike, which can double a band's effective density of states and add up to (k/e) ln 2 to the size of its Seebeck coefficient.

VASP printed these iterations, with the energy, its change and the residuals:

```
       N       E                     dE             d eps       ncg     rms          rms(c)
DAV:   1     0.728505541325E+04    0.72851E+04   -0.16457E+05 20175   0.491E+03
DAV:   2     0.199013848477E+04   -0.52949E+04   -0.47924E+04 22530   0.165E+03
DAV:   3    -0.696072656312E+02   -0.20597E+04   -0.19324E+04 22800   0.682E+02
DAV:   4    -0.576125173126E+03   -0.50652E+03   -0.48966E+03 22410   0.456E+02
DAV:   5    -0.671507563949E+03   -0.95382E+02   -0.92417E+02 22680   0.225E+02
DAV:   6    -0.690663300975E+03   -0.19156E+02   -0.18625E+02 22800   0.109E+02    0.693E+01
DAV:   7    -0.522577013432E+03    0.16809E+03   -0.25612E+02 21375   0.112E+02    0.342E+01
DAV:   8    -0.532284044281E+03   -0.97070E+01   -0.39137E+01 22800   0.457E+01    0.290E+01
DAV:   9    -0.535139657015E+03   -0.28556E+01   -0.92021E+00 22800   0.303E+01    0.171E+01
DAV:  10    -0.535494792678E+03   -0.35514E+00   -0.48556E+00 22665   0.172E+01    0.760E+00
DAV:  11    -0.536126872068E+03   -0.63208E+00   -0.10995E+00 22440   0.971E+00    0.304E+00
DAV:  12    -0.536084812024E+03    0.42060E-01   -0.22819E-01 22650   0.582E+00    0.155E+00
DAV:  13    -0.536066147830E+03    0.18664E-01   -0.99951E-02 22275   0.224E+00    0.975E-01
DAV:  14    -0.536061178036E+03    0.49698E-02   -0.28931E-02 21420   0.176E+00    0.413E-01
DAV:  15    -0.536056389790E+03    0.47882E-02   -0.65177E-03 22710   0.900E-01    0.274E-01
DAV:  16    -0.536053116476E+03    0.32733E-02   -0.88774E-04 12390   0.496E-01    0.177E-01
DAV:  17    -0.536051171670E+03    0.19448E-02   -0.58196E-03 19530   0.355E-01    0.134E-01
DAV:  18    -0.536049875505E+03    0.12962E-02   -0.20572E-03 15990   0.326E-01    0.118E-01
DAV:  19    -0.536049441473E+03    0.43403E-03   -0.22165E-03 16035   0.299E-01    0.914E-02
DAV:  20    -0.536049518242E+03   -0.76769E-04   -0.17523E-03 13440   0.298E-01    0.402E-02
DAV:  21    -0.536049608063E+03   -0.89822E-04   -0.11663E-03 13320   0.160E-01    0.517E-02
DAV:  22    -0.536049613654E+03   -0.55913E-05   -0.70469E-05  8400   0.102E-01
   1 F= -.53604961E+03 E0= -.53604961E+03  d E =-.481936E-52  mag=    24.0012
```

Transport needs the bands' slopes within a few kT of each edge, which a uniform mesh smooths over where a valley is narrow. So the levels were found on a 6×4×6 mesh. No band bends sharply enough near an edge to need a finer spacing there. The mesh has 47 distinct k-points. 102 valence and 34 conduction levels come within 1.2 eV of the edges, and BoltzTraP2 fitted each by a Fourier series that reaches 131 Å in real space. The density, the levels and the fit took 9968 s on 60 CPUs (AMD EPYC).

These are the levels in eV that VASP returned at those k-points, beginning with the nearest to either edge. V1 is the highest valence level and C1 the lowest conduction level.

| k | V3 | V2 | V1 | C1 | C2 | C3 |
| --- | --- | --- | --- | --- | --- | --- |
| (0.5, 0, 0) | −0.3503 | −0.3227 | −0.3088 | 3.0202 | 3.0506 | 3.0543 |
| (0.5, 0, 0.167) | −0.3503 | −0.3211 | −0.3099 | 3.0201 | 3.0511 | 3.0548 |
| (0, 0.25, −0.333) | −0.3599 | −0.3404 | −0.3254 | 2.9931 | 3.0452 | 3.0683 |
| (0.333, 0, 0.167) | −0.3364 | −0.3238 | −0.3121 | 3.0184 | 3.0567 | 3.0571 |
| (0.333, 0, 0.333) | −0.3368 | −0.3219 | −0.3121 | 3.0184 | 3.0567 | 3.0594 |
| (0, 0.25, 0.5) | −0.3587 | −0.3413 | −0.3241 | 2.9956 | 3.0465 | 3.0667 |
| (0.333, 0, 0) | −0.3356 | −0.3255 | −0.3137 | 3.0186 | 3.0530 | 3.0577 |
| (0, 0.25, −0.167) | −0.3635 | −0.3395 | −0.3287 | 2.9974 | 3.0468 | 3.0697 |
| (0.5, 0.5, 0) | −0.3409 | −0.3297 | −0.3296 | 2.9976 | 2.9980 | 3.0164 |
| (0.5, 0.25, 0.167) | −0.3480 | −0.3234 | −0.3163 | 2.9981 | 3.0219 | 3.0329 |
| (0.5, 0.25, 0.333) | −0.3482 | −0.3250 | −0.3152 | 2.9990 | 3.0207 | 3.0328 |
| (0.5, 0.25, 0) | −0.3480 | −0.3246 | −0.3155 | 2.9982 | 3.0213 | 3.0325 |
| (0.333, 0, −0.167) | −0.3353 | −0.3250 | −0.3155 | 3.0187 | 3.0513 | 3.0579 |
| (0.5, 0.5, 0.167) | −0.3420 | −0.3298 | −0.3296 | 2.9985 | 2.9992 | 3.0172 |
| (0.333, 0.25, 0.167) | −0.3393 | −0.3312 | −0.3165 | 3.0076 | 3.0364 | 3.0430 |
| (0.333, 0.25, 0) | −0.3393 | −0.3349 | −0.3166 | 3.0062 | 3.0368 | 3.0433 |
| (0.167, 0, 0.333) | −0.3347 | −0.3287 | −0.3167 | 3.0120 | 3.0421 | 3.0616 |
| (0.333, 0.25, 0.333) | −0.3401 | −0.3277 | −0.3176 | 3.0070 | 3.0341 | 3.0437 |
| (0.333, 0.25, −0.167) | −0.3399 | −0.3345 | −0.3180 | 3.0040 | 3.0360 | 3.0434 |
| (0, 0, 0.5) | −0.3382 | −0.3332 | −0.3188 | 3.0079 | 3.0324 | 3.0626 |
| (0.333, 0.25, 0.5) | −0.3408 | −0.3279 | −0.3188 | 3.0043 | 3.0343 | 3.0438 |
| (0.333, 0.25, −0.333) | −0.3406 | −0.3306 | −0.3192 | 3.0027 | 3.0348 | 3.0444 |
| (0.167, 0, 0.167) | −0.3338 | −0.3311 | −0.3194 | 3.0119 | 3.0466 | 3.0602 |
| (0, 0.25, 0.333) | −0.3602 | −0.3417 | −0.3263 | 3.0026 | 3.0508 | 3.0705 |
| (0, 0, 0.333) | −0.3379 | −0.3343 | −0.3208 | 3.0074 | 3.0368 | 3.0642 |
| (0, 0.25, 0) | −0.3661 | −0.3399 | −0.3304 | 3.0038 | 3.0504 | 3.0700 |
| (0.167, 0, 0) | −0.3340 | −0.3334 | −0.3213 | 3.0121 | 3.0503 | 3.0575 |
| (0.167, 0.25, 0.333) | −0.3467 | −0.3376 | −0.3214 | 3.0086 | 3.0406 | 3.0585 |
| (0.167, 0.25, 0.5) | −0.3461 | −0.3370 | −0.3218 | 3.0049 | 3.0350 | 3.0550 |
| (0.167, 0.25, −0.333) | −0.3474 | −0.3374 | −0.3240 | 3.0056 | 3.0331 | 3.0578 |
| (0, 0, 0.167) | −0.3389 | −0.3367 | −0.3231 | 3.0070 | 3.0453 | 3.0596 |
| (0.167, 0.25, 0.167) | −0.3499 | −0.3381 | −0.3231 | 3.0120 | 3.0452 | 3.0638 |
| (0, 0, 0) | −0.3398 | −0.3388 | −0.3232 | 3.0070 | 3.0514 | 3.0549 |
| (0, 0.25, 0.167) | −0.3642 | −0.3410 | −0.3292 | 3.0062 | 3.0533 | 3.0704 |
| (0.333, 0.5, 0) | −0.3454 | −0.3351 | −0.3329 | 3.0066 | 3.0116 | 3.0356 |
| (0.333, 0.5, 0.167) | −0.3438 | −0.3344 | −0.3325 | 3.0079 | 3.0126 | 3.0333 |
| (0.167, 0.25, 0) | −0.3527 | −0.3379 | −0.3251 | 3.0122 | 3.0417 | 3.0638 |
| (0.167, 0.25, −0.167) | −0.3510 | −0.3377 | −0.3256 | 3.0097 | 3.0358 | 3.0628 |
| (0.333, 0.5, −0.167) | −0.3475 | −0.3343 | −0.3342 | 3.0088 | 3.0089 | 3.0401 |
| (0.333, 0.5, 0.333) | −0.3447 | −0.3333 | −0.3332 | 3.0112 | 3.0114 | 3.0355 |
| (0.167, 0.5, 0.333) | −0.3519 | −0.3428 | −0.3410 | 3.0321 | 3.0333 | 3.0486 |
| (0.167, 0.5, 0.167) | −0.3535 | −0.3450 | −0.3413 | 3.0321 | 3.0335 | 3.0476 |
| (0, 0.5, 0.333) | −0.3641 | −0.3473 | −0.3461 | 3.0262 | 3.0311 | 3.0618 |
| (0.167, 0.5, 0) | −0.3561 | −0.3454 | −0.3435 | 3.0325 | 3.0330 | 3.0526 |
| (0, 0.5, 0.5) | −0.3644 | −0.3456 | −0.3454 | 3.0268 | 3.0269 | 3.0636 |
| (0, 0.5, 0.167) | −0.3660 | −0.3497 | −0.3485 | 3.0302 | 3.0342 | 3.0630 |
| (0, 0.5, 0) | −0.3682 | −0.3503 | −0.3503 | 3.0339 | 3.0340 | 3.0664 |

BoltzTraP2 returned −0.3088 eV for the valence band's top and 2.9917 eV for the conduction band's bottom. Their difference is a gap of 3.301 eV, against 2.611 eV in the run that relaxed the cell, which had rVV10 and other settings, and no Hubbard term. The gap is left as it is, with no hybrid's correction.

A series can swing between its points, so 40 further k-points beside the edges were calculated and kept out of the fit:

| k | V1 calculated | V1 fitted | C1 calculated | C1 fitted |
| --- | --- | --- | --- | --- |
| (0.012, 0.243, −0.493) | −0.3237 | −0.3235 | 2.9952 | 2.9949 |
| (0.009, 0.289, 0.481) | −0.3263 | −0.3278 | 2.9975 | 2.9998 |
| (−0.032, 0.274, −0.453) | −0.3252 | −0.3261 | 2.9957 | 2.9974 |
| (−0.059, 0.352, 0.462) | −0.3306 | −0.3345 | 3.0063 | 3.0127 |
| (0.012, 0.243, −0.326) | −0.3253 | −0.3251 | 2.9931 | 2.9928 |
| (0.009, 0.289, −0.352) | −0.3271 | −0.3288 | 2.9945 | 2.9973 |
| (−0.032, 0.274, −0.286) | −0.3270 | −0.3280 | 2.9947 | 2.9966 |
| (−0.059, 0.352, −0.371) | −0.3304 | −0.3347 | 3.0017 | 3.0100 |
| (0.012, 0.243, −0.159) | −0.3286 | −0.3283 | 2.9978 | 2.9975 |
| (0.009, 0.289, −0.185) | −0.3304 | −0.3320 | 2.9987 | 3.0013 |
| (−0.032, 0.274, −0.119) | −0.3303 | −0.3312 | 3.0001 | 3.0019 |
| (−0.059, 0.352, −0.205) | −0.3328 | −0.3370 | 3.0041 | 3.0119 |
| (0.345, −0.007, 0.007) | −0.3131 | −0.3131 | 3.0188 | 3.0187 |
| (0.342, 0.039, −0.019) | −0.3131 | −0.3131 | 3.0184 | 3.0183 |
| (0.301, 0.024, 0.047) | −0.3144 | −0.3144 | 3.0177 | 3.0178 |
| (0.274, 0.102, −0.038) | −0.3167 | −0.3161 | 3.0154 | 3.0145 |
| (0.345, −0.007, 0.174) | −0.3118 | −0.3117 | 3.0187 | 3.0186 |
| (0.342, 0.039, 0.148) | −0.3115 | −0.3116 | 3.0183 | 3.0182 |
| (0.301, 0.024, 0.214) | −0.3129 | −0.3129 | 3.0175 | 3.0176 |
| (0.274, 0.102, 0.129) | −0.3144 | −0.3141 | 3.0154 | 3.0150 |
| (0.345, −0.007, 0.341) | −0.3118 | −0.3118 | 3.0186 | 3.0186 |
| (0.342, 0.039, 0.315) | −0.3119 | −0.3119 | 3.0182 | 3.0180 |
| (0.301, 0.024, 0.381) | −0.3130 | −0.3129 | 3.0173 | 3.0173 |
| (0.274, 0.102, 0.295) | −0.3138 | −0.3134 | 3.0150 | 3.0144 |
| (−0.488, −0.007, 0.007) | −0.3088 | −0.3088 | 3.0201 | 3.0202 |
| (−0.491, 0.039, −0.019) | −0.3090 | −0.3089 | 3.0192 | 3.0192 |
| (0.468, 0.024, 0.047) | −0.3089 | −0.3090 | 3.0197 | 3.0198 |
| (0.441, 0.102, −0.038) | −0.3100 | −0.3098 | 3.0145 | 3.0145 |
| (−0.488, −0.007, 0.174) | −0.3101 | −0.3101 | 3.0201 | 3.0200 |
| (−0.491, 0.039, 0.148) | −0.3101 | −0.3101 | 3.0191 | 3.0190 |
| (0.468, 0.024, 0.214) | −0.3101 | −0.3100 | 3.0197 | 3.0197 |
| (0.441, 0.102, 0.129) | −0.3103 | −0.3101 | 3.0148 | 3.0145 |
| (−0.488, 0.243, 0.007) | −0.3154 | −0.3153 | 2.9985 | 2.9986 |
| (−0.491, 0.289, −0.019) | −0.3178 | −0.3183 | 2.9951 | 2.9960 |
| (0.468, 0.274, 0.047) | −0.3167 | −0.3171 | 2.9973 | 2.9975 |
| (0.441, 0.352, −0.038) | −0.3210 | −0.3227 | 2.9954 | 2.9970 |
| (−0.488, 0.493, 0.007) | −0.3294 | −0.3296 | 2.9968 | 2.9976 |
| (−0.491, −0.461, −0.019) | −0.3284 | −0.3290 | 2.9951 | 2.9973 |
| (0.468, −0.476, 0.047) | −0.3289 | −0.3295 | 2.9956 | 2.9976 |
| (0.441, −0.398, −0.038) | −0.3249 | −0.3268 | 2.9917 | 2.9960 |

Over all the bands, weighted by how near each level is to its edge, the root mean square miss is 3.1 meV. The series overshoots the calculated edges by 1 meV at most.

### Valleys and band edges

A valley is a minimum of a band's distance from the gap. Minima with a barrier of under 15 meV between them count as one valley, which is placed at a point of symmetry if it holds one, and its depth is that of its lowest point. These lie within 0.3 eV of their edge. Copies are those that symmetry makes, less any that are joined in that way, and more copies or bands hold more carriers at the same energy. Each band here holds one electron to a cell, since the two spins are counted apart.

| Carriers | k | Depth (eV) | Copies | Bands |
| --- | --- | --- | --- | --- |
| holes | (0.5, 0, 0.5) | 0.000 | 1 | 2 |
| holes | (0, 0, 0.5) | 0.023 | 1 | 1 |
| holes | (0.5, 0.5, 0) | 0.034 | 1 | 1 |
| holes | (0, 0.5, 0.5) | 0.098 | 1 | 2 |
| holes | (0, 0.5, 0.5) | 0.150 | 1 | 2 |
| holes | (0.5, 0, 0) | 0.171 | 2 | 1 |
| holes | (0.292, 0.5, −0.146) | 0.235 | 2 | 2 |
| holes | (0, 0, 0) | 0.267 | 1 | 2 |
| holes | (0, 0, 0.5) | 0.286 | 1 | 2 |
| holes | (0.5, 0, 0.5) | 0.291 | 1 | 2 |
| electrons | (0.5, 0.5, 0) | 0.000 | 1 | 2 |
| electrons | (0.5, 0.5, 0) | 0.025 | 1 | 2 |
| electrons | (0.5, 0, 0.5) | 0.069 | 1 | 4 |
| electrons | (0, 0, 0.5) | 0.116 | 1 | 1 |
| electrons | (0, 0.5, 0) | 0.126 | 1 | 1 |
| electrons | (0.5, 0.5, 0) | 0.145 | 1 | 2 |
| electrons | (0.5, 0, 0.5) | 0.165 | 1 | 2 |
| electrons | (−0.292, 0, −0.354) | 0.200 | 2 | 1 |
| electrons | (0.5, 0.5, 0) | 0.224 | 1 | 1 |

The highest valence band is 0.04 eV wide among the calculated points, and the lowest conduction band 0.04 eV.

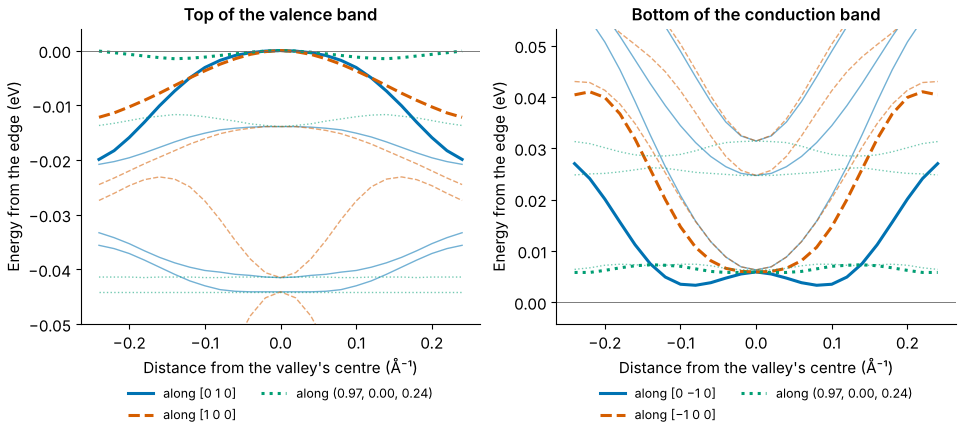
The interpolated bands of Cr2SnCl10 (S2) near each edge, in r²SCAN+U, along the three principal axes of that side's conductivity. Thick lines are the band at the edge, and thin ones any of the next three that come into view. The two panels have their own scales.

The band at the holes' edge, in eV from that edge, through k = (0.5, 0, 0.5):

| Distance (Å⁻¹) | Along [0 1 0] | Along [1 0 0] | Along (0.97, 0.00, 0.24) |
| --- | --- | --- | --- |
| −0.24 | −0.0199 | −0.0122 | −0.0001 |
| −0.22 | −0.0183 | −0.0114 | −0.0004 |
| −0.20 | −0.0159 | −0.0103 | −0.0007 |
| −0.18 | −0.0131 | −0.0091 | −0.0010 |
| −0.16 | −0.0101 | −0.0078 | −0.0013 |
| −0.14 | −0.0074 | −0.0064 | −0.0015 |
| −0.12 | −0.0050 | −0.0050 | −0.0014 |
| −0.10 | −0.0031 | −0.0037 | −0.0012 |
| −0.08 | −0.0018 | −0.0025 | −0.0009 |
| −0.06 | −0.0009 | −0.0015 | −0.0006 |
| −0.04 | −0.0004 | −0.0007 | −0.0003 |
| −0.02 | −0.0001 | −0.0002 | −0.0001 |
| 0.00 | 0.0000 | 0.0000 | 0.0000 |
| 0.02 | −0.0001 | −0.0002 | −0.0001 |
| 0.04 | −0.0004 | −0.0007 | −0.0003 |
| 0.06 | −0.0009 | −0.0015 | −0.0006 |
| 0.08 | −0.0018 | −0.0025 | −0.0009 |
| 0.10 | −0.0031 | −0.0037 | −0.0012 |
| 0.12 | −0.0050 | −0.0050 | −0.0014 |
| 0.14 | −0.0074 | −0.0064 | −0.0015 |
| 0.16 | −0.0101 | −0.0078 | −0.0013 |
| 0.18 | −0.0131 | −0.0091 | −0.0010 |
| 0.20 | −0.0159 | −0.0103 | −0.0007 |
| 0.22 | −0.0183 | −0.0114 | −0.0004 |
| 0.24 | −0.0199 | −0.0122 | −0.0001 |

Its rise is its mean move away from the gap at ±0.04 Å⁻¹, and a parabola has m/mₑ = 3.81 eV Å² × k² over that rise. These masses are the fitted series' at this one point, and the next section's average over all the warm carriers. A rise that is smaller than the fit's miss of 3.1 meV gives only a rough one.

| Along | Rise (meV) | Mass (mₑ) |
| --- | --- | --- |
| [0 1 0] | 0.40 | 15 |
| [1 0 0] | 0.70 | 8.7 |
| (0.97, 0.00, 0.24) | 0.30 | 20 |

The band at the electrons' edge, in eV from that edge, through k = (0.5, 0.5, 0):

| Distance (Å⁻¹) | Along [0 −1 0] | Along [−1 0 0] | Along (0.97, 0.00, 0.24) |
| --- | --- | --- | --- |
| −0.24 | 0.0270 | 0.0404 | 0.0058 |
| −0.22 | 0.0241 | 0.0410 | 0.0058 |
| −0.20 | 0.0201 | 0.0399 | 0.0062 |
| −0.18 | 0.0156 | 0.0367 | 0.0067 |
| −0.16 | 0.0112 | 0.0318 | 0.0071 |
| −0.14 | 0.0075 | 0.0259 | 0.0073 |
| −0.12 | 0.0049 | 0.0200 | 0.0072 |
| −0.10 | 0.0035 | 0.0147 | 0.0070 |
| −0.08 | 0.0033 | 0.0107 | 0.0065 |
| −0.06 | 0.0038 | 0.0081 | 0.0060 |
| −0.04 | 0.0047 | 0.0066 | 0.0058 |
| −0.02 | 0.0055 | 0.0060 | 0.0058 |
| 0.00 | 0.0059 | 0.0059 | 0.0059 |
| 0.02 | 0.0055 | 0.0060 | 0.0058 |
| 0.04 | 0.0047 | 0.0066 | 0.0058 |
| 0.06 | 0.0038 | 0.0081 | 0.0060 |
| 0.08 | 0.0033 | 0.0107 | 0.0065 |
| 0.10 | 0.0035 | 0.0147 | 0.0070 |
| 0.12 | 0.0049 | 0.0200 | 0.0072 |
| 0.14 | 0.0075 | 0.0259 | 0.0073 |
| 0.16 | 0.0112 | 0.0318 | 0.0071 |
| 0.18 | 0.0156 | 0.0367 | 0.0067 |
| 0.20 | 0.0201 | 0.0399 | 0.0062 |
| 0.22 | 0.0241 | 0.0410 | 0.0058 |
| 0.24 | 0.0270 | 0.0404 | 0.0058 |

Its rises and masses are found in the same way. A rise that is smaller than the fit's miss gives only a rough mass.

| Along | Rise (meV) | Mass (mₑ) |
| --- | --- | --- |
| [0 −1 0] | −1.20 | bends towards the gap |
| [−1 0 0] | 0.70 | 8.7 |
| (0.97, 0.00, 0.24) | −0.10 | flat |

### Effective masses

The mass that counts for conduction averages over every valley and band that the carriers occupy. With one time τ between collisions, σ = ne²τ/m, so the calculated σ/τ and n give the tensor 1/m without any knowledge of τ.

For holes at 300 K, BoltzTraP2 returned these densities and conductivities, with σ/τ in 10¹⁶ S/(m s):

| Fermi level into the band (eV) | Holes per cm³ | xx | xy | xz | yy | yz | zz |
| --- | --- | --- | --- | --- | --- | --- | --- |
| −0.290 | 1.27×10¹⁶ | 0.0001 | 0.0000 | −0.0003 | 0.0011 | 0.0000 | 0.0013 |
| −0.270 | 2.75×10¹⁶ | 0.0003 | 0.0000 | −0.0007 | 0.0024 | 0.0000 | 0.0029 |
| −0.250 | 5.96×10¹⁶ | 0.0006 | 0.0000 | −0.0015 | 0.0051 | 0.0000 | 0.0062 |
| −0.230 | 1.29×10¹⁷ | 0.0014 | 0.0000 | −0.0032 | 0.0111 | 0.0000 | 0.0135 |
| −0.210 | 2.80×10¹⁷ | 0.0029 | 0.0000 | −0.0070 | 0.0240 | 0.0000 | 0.0292 |
| −0.190 | 6.07×10¹⁷ | 0.0064 | 0.0000 | −0.0151 | 0.0521 | 0.0000 | 0.0632 |
| −0.170 | 1.31×10¹⁸ | 0.0138 | 0.0000 | −0.0326 | 0.1129 | 0.0000 | 0.1370 |
| −0.150 | 2.85×10¹⁸ | 0.0299 | 0.0000 | −0.0707 | 0.2445 | 0.0000 | 0.2966 |
| −0.130 | 6.16×10¹⁸ | 0.0647 | 0.0000 | −0.1528 | 0.5289 | 0.0000 | 0.6412 |
| −0.110 | 1.33×10¹⁹ | 0.1393 | 0.0000 | −0.3294 | 1.1416 | 0.0000 | 1.3819 |
| −0.090 | 2.86×10¹⁹ | 0.2982 | 0.0000 | −0.7054 | 2.4524 | 0.0000 | 2.9593 |
| −0.070 | 6.10×10¹⁹ | 0.6293 | 0.0000 | −1.4902 | 5.2154 | 0.0000 | 6.2507 |

Between those rows, the 1.0×10¹⁷ holes per cm³ of a net doping of 10¹⁷ have this σ/τ, in the same unit:

```
    0.001052     0.000000    -0.002484
    0.000000     0.008587     0.000000
   -0.002484     0.000000     0.010423
```

Dividing by ne²/mₑ = 0.2818, also in that unit, gives 1/m in 1/mₑ:

```
    0.00373     0.00000    -0.00882
    0.00000     0.03047     0.00000
   -0.00882     0.00000     0.03699
```

Its principal masses are 26 along [0 1 0], over 30 along [1 0 0] and over 30 along (0.97, 0.00, 0.24). The conductivity mass of grains side by side is their harmonic mean, 42.1 mₑ, which says only that the band is flat and its carriers are localised. The Fermi level lies 0.237 eV from the edge, inside the gap, where one parabolic band of free electrons would hold 2.66×10¹⁵ per cm³. The density-of-states mass is therefore (1.00×10¹⁷/2.66×10¹⁵)^(2/3) = 11.2 mₑ.

With four different tenths of the k-points left out of the fit, though never the two at the edges, the conductivity mass is 42.65, 42.39, 42.41 and 42.74. Its largest change, 0.60 mₑ, is taken as the error from the sampling.

For electrons at 300 K, BoltzTraP2 returned these densities and conductivities, with σ/τ in 10¹⁶ S/(m s):

| Fermi level into the band (eV) | Electrons per cm³ | xx | xy | xz | yy | yz | zz |
| --- | --- | --- | --- | --- | --- | --- | --- |
| −0.280 | 1.46×10¹⁶ | 0.0003 | 0.0000 | −0.0007 | 0.0025 | 0.0000 | 0.0031 |
| −0.260 | 3.17×10¹⁶ | 0.0007 | 0.0000 | −0.0016 | 0.0054 | 0.0000 | 0.0066 |
| −0.240 | 6.86×10¹⁶ | 0.0015 | 0.0000 | −0.0034 | 0.0117 | 0.0000 | 0.0144 |
| −0.220 | 1.49×10¹⁷ | 0.0033 | 0.0000 | −0.0074 | 0.0254 | 0.0000 | 0.0312 |
| −0.200 | 3.22×10¹⁷ | 0.0071 | 0.0000 | −0.0161 | 0.0550 | 0.0000 | 0.0676 |
| −0.180 | 6.99×10¹⁷ | 0.0154 | 0.0000 | −0.0349 | 0.1192 | 0.0000 | 0.1464 |
| −0.160 | 1.51×10¹⁸ | 0.0333 | 0.0000 | −0.0755 | 0.2581 | 0.0000 | 0.3170 |
| −0.140 | 3.28×10¹⁸ | 0.0720 | 0.0000 | −0.1634 | 0.5586 | 0.0000 | 0.6860 |
| −0.120 | 7.09×10¹⁸ | 0.1555 | 0.0000 | −0.3529 | 1.2065 | 0.0000 | 1.4816 |
| −0.100 | 1.53×10¹⁹ | 0.3344 | 0.0000 | −0.7590 | 2.5949 | −0.0001 | 3.1860 |
| −0.080 | 3.29×10¹⁹ | 0.7129 | 0.0000 | −1.6176 | 5.5318 | −0.0001 | 6.7890 |
| −0.060 | 7.00×10¹⁹ | 1.4923 | 0.0001 | −3.3833 | 11.5767 | −0.0002 | 14.1944 |

Between those rows, the 1.0×10¹⁷ electrons per cm³ of a net doping of 10¹⁷ have this σ/τ, in the same unit:

```
    0.002199     0.000000    -0.004992
    0.000000     0.017066     0.000000
   -0.004992     0.000000     0.020960
```

Dividing by ne²/mₑ = 0.2818, also in that unit, gives 1/m in 1/mₑ:

```
    0.00780     0.00000    -0.01772
    0.00000     0.06056     0.00000
   -0.01772     0.00000     0.07438
```

Its principal masses are 13 along [0 1 0], 17 along [1 0 0] and over 30 along (0.97, 0.00, 0.24). The conductivity mass of grains side by side is their harmonic mean, 21.0 mₑ. The Fermi level lies 0.230 eV from the edge, inside the gap, where one parabolic band of free electrons would hold 3.40×10¹⁵ per cm³. The density-of-states mass is therefore (1.00×10¹⁷/3.40×10¹⁵)^(2/3) = 9.53 mₑ.

With four different tenths of the k-points left out of the fit, though never the two at the edges, the conductivity mass is 21.34, 21.27, 21.35 and 21.53. Its largest change, 0.51 mₑ, is taken as the error from the sampling. BoltzTraP2's four fits and sums, for both carriers, took 41 s on 4 CPUs (AMD EPYC).

Hotter carriers reach further from the edge, where a band is no longer a parabola and other valleys begin:

| Carriers | T (K) | Lightest | Middle | Heaviest | Conductivity mass | Density-of-states mass |
| --- | --- | --- | --- | --- | --- | --- |
| holes | 300 | 25.5 | over 30 | over 30 | over 30 | 11.2 |
| holes | 600 | over 30 | over 30 | over 30 | over 30 | 8.15 |
| holes | 900 | over 30 | over 30 | over 30 | over 30 | 6.73 |
| electrons | 300 | 12.7 | 16.5 | over 30 | 21.0 | 9.53 |
| electrons | 600 | over 30 | over 30 | over 30 | over 30 | 8.92 |
| electrons | 900 | over 30 | over 30 | over 30 | over 30 | 8.09 |

### Polarons

A carrier in a polar crystal polarises the ions round it, and drags that cloud along. The coupling comes from the gap between the electronic permittivity ε∞ and the static one ε₀, which were calculated with the infrared response:

```
    2.690     0.000    -0.121
    0.000     3.116     0.000
   -0.121     0.000     3.102
```

```
    3.286     0.000    -0.321
    0.000     4.360     0.000
   -0.321     0.000     4.254
```

For long waves along x, y and z the longitudinal modes are the zeros of ε(ω), and each contributes a part of 1/ε∞ − 1/ε₀, here divided by three for the mean over the directions. The strongest are:

| Wave along | Energy (meV) | Frequency (THz) | Part of 1/ε∞ − 1/ε₀ |
| --- | --- | --- | --- |
| z | 43.7 | 10.56 | 0.0121 |
| y | 43.9 | 10.62 | 0.0114 |
| z | 49.5 | 11.97 | 0.0095 |
| y | 49.6 | 12.00 | 0.0077 |
| x | 50.7 | 12.27 | 0.0054 |
| x | 49.5 | 11.96 | 0.0049 |
| x | 16.0 | 3.86 | 0.0037 |
| y | 14.6 | 3.53 | 0.0032 |
| x | 15.6 | 3.77 | 0.0029 |
| x | 15.4 | 3.73 | 0.0022 |
| z | 14.5 | 3.50 | 0.0021 |
| y | 49.0 | 11.85 | 0.0018 |
| y | 44.3 | 10.70 | 0.0017 |
| z | 15.1 | 3.65 | 0.0013 |
| y | 14.0 | 3.39 | 0.0010 |
| y | 48.0 | 11.60 | 0.0010 |
| y | 31.9 | 7.70 | 0.0009 |
| x | 40.2 | 9.72 | 0.0008 |
| z | 31.9 | 7.71 | 0.0007 |
| x | 14.3 | 3.46 | 0.0006 |
| z | 45.5 | 10.99 | 0.0006 |
| z | 44.7 | 10.81 | 0.0006 |
| z | 50.3 | 12.16 | 0.0005 |
| x | 40.4 | 9.77 | 0.0004 |
| x | 6.6 | 1.61 | 0.0003 |

All of them add up to 0.0821. They are replaced by the one phonon that a slow carrier would absorb as often, which is 30.9 meV at 300 K.

The holes have a mass over 30, so they are localised already, and the models of a polaron and a hydrogen-like dopant don't apply to them.

For electrons, with their conductivity mass at 300 K, Fröhlich's coupling is α = (1/ε∞ − 1/ε₀) √(m Ry/ħω) = 0.0821 × √(21.0 × 13.606/0.0309) = 7.90. Feynman's model ties the carrier by a spring to a second particle that stands for the cloud, and chooses its two frequencies v and w, in units of ω, to make the energy least. At 0 K they are 7.39 and 1.42, which binds the polaron by 294 meV. At 300 K the free energy is least for 12.54 and 3.17. The length √(ħ/mω) is 3.4 Å, so the radius is 3.4 × √(3v/(2(v² − w²))) = 1.2 Å. That is under 5 Å, no more than a few bonds, so the continuum fails: its binding isn't to be believed, and its mass and mobility aren't given. Such a carrier is likely to trap itself on one site and move by hopping.

| Carriers | T (K) | Phonon (meV) | α | v | w | Radius (Å) |
| --- | --- | --- | --- | --- | --- | --- |
| electrons | 300 | 30.9 | 7.90 | 12.54 | 3.17 | 1.2 |
| electrons | 600 | 31.4 | 7.84 | 17.83 | 7.37 | 1.1 |
| electrons | 900 | 31.3 | 7.84 | 23.70 | 12.05 | 0.99 |

The model takes one round, parabolic band, with its mass at 300 K in every row, and one phonon, and leaves out the short-range pull of the lattice, which can trap a carrier even where the radius is large.

### The undoped crystal, and its dopants

A band holds carriers as N = 2(m kT/2πħ²)^(3/2) levels at its edge would, with m the density-of-states mass above. Heat then excites nᵢ = √(N_c N_v) exp(−E_g/2kT) of each kind. The gap is 3.301 eV, as these bands have it, and is kept at its value for atoms at rest.

| T (K) | N_c (per cm³) | N_v (per cm³) | E_g/2kT | nᵢ (per cm³) | Fermi level above the valence top (eV) |
| --- | --- | --- | --- | --- | --- |
| 300 | 7.38×10²⁰ | 9.44×10²⁰ | 63.84 | 1.58×10⁻⁷ | 1.653 |
| 600 | 1.89×10²¹ | 1.65×10²¹ | 31.92 | 2.43×10⁷ | 1.647 |
| 900 | 3.00×10²¹ | 2.28×10²¹ | 21.28 | 1.50×10¹² | 1.640 |

A singly charged donor that kept the band's shape would hold one of its electrons as a hydrogen atom does. With the mean static permittivity of 3.967, it is bound by 13.606 eV × 21.0/3.967² = 18200 meV, at a radius of 0.529 Å × 3.967/21.0 = 0.10 Å. That is under 5 Å, too small for this picture, so the real level depends on the dopant and is likely to be deep.

### Limits

A mass's error bar is its largest change when a tenth of the k-points is left out of the fit. That covers the sampling alone, and not the functional or the model. Two of the electrons' bands meet within 0.1 eV of the edge. The series rounds such a crossing, which can move the mass by more than its error bar. Any open shell's filling is the one in which the run settled, and wasn't compared with others. No Boltzmann mobility is given. Moments that heat has disordered would scatter the carriers and change their bands, which this calculation leaves out. Whether the crystal can be doped is a question for its defects.
